# The vibrations of ScTl8FeBr12Cl2

The nominal charges in ScTl8FeBr12Cl2 are Sc +3, Tl +1, Fe +3, Br -1 and Cl -1. These are the harmonic vibrations of its low states, in a learned interatomic potential.

## S1, at 0.0 meV/atom

Harmonic phonons, in a supercell of 96 atoms: the mean frequency is 2.62 THz and the highest 9.31 THz.
At the few wave vectors tested for instability, no mode lies below 0.3i THz.
The zero-point energy is 16.2 meV/atom. The vibrational free energy is -85.7 meV/atom at 300 K and -514.9 at 900 K, with entropies of 6.38 and 9.65 k per atom.

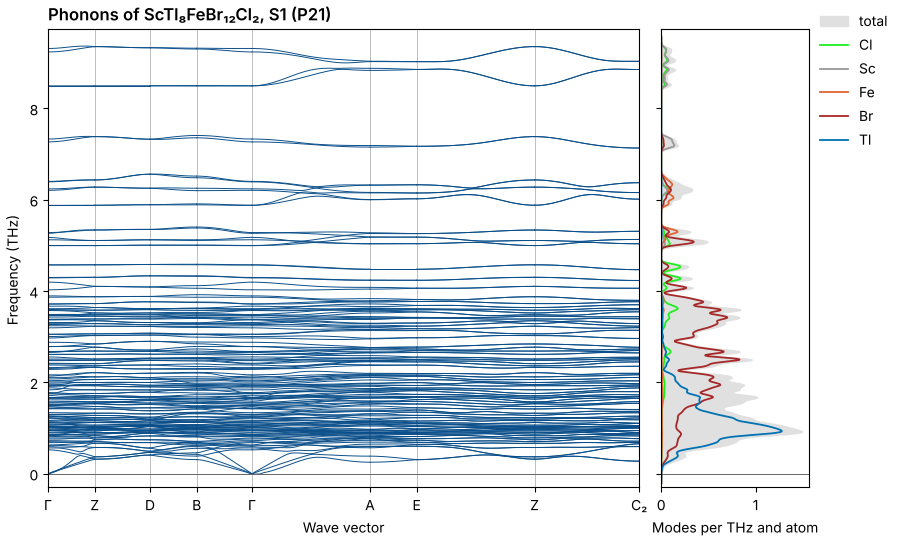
The phonon dispersion of S1, the lowest state, and its density of states by element, from finite displacements in a supercell of 768 atoms in the learned potential, with no splitting of longitudinal and transverse optical modes at Γ. No branch is imaginary. The top tenth of the frequency range, which ends near 9.4 THz, is 55% Sc and 43% Cl by kinetic energy, and the lowest 15% of the modes are 77% Tl and 21% Br.

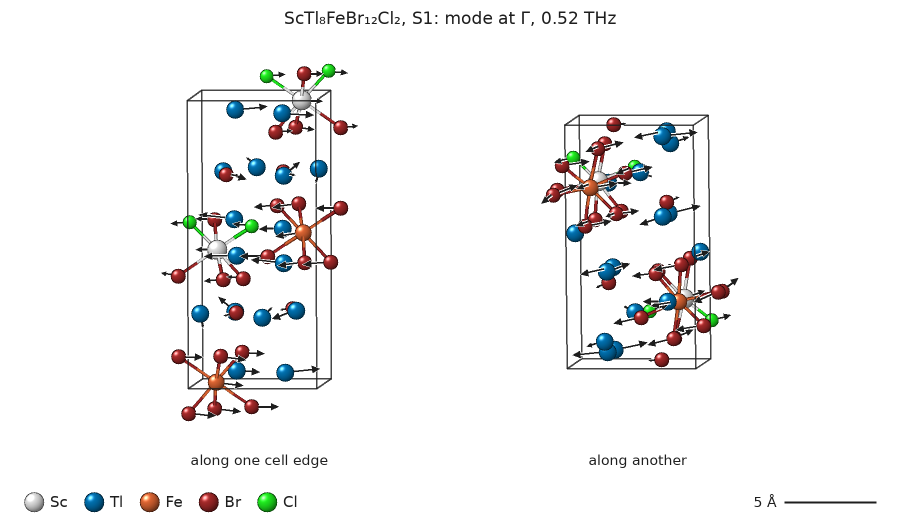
The lowest optical mode at Γ, in S1: 0.52 THz (17 cm⁻¹). By kinetic energy it is 66% Tl and 29% Br. The arrows give the atoms' displacements, much enlarged and seen along two edges of the cell. Those under 15% of the largest are left out.

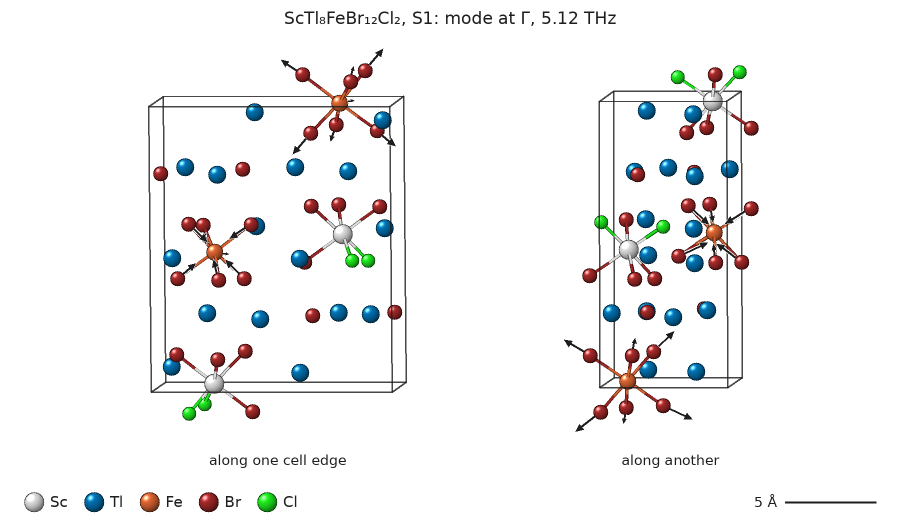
The mode at Γ in which Br carries most of the motion, in S1: 5.12 THz (171 cm⁻¹). By kinetic energy it is 99% Br. The arrows give the atoms' displacements, much enlarged and seen along two edges of the cell. Those under 15% of the largest are left out.

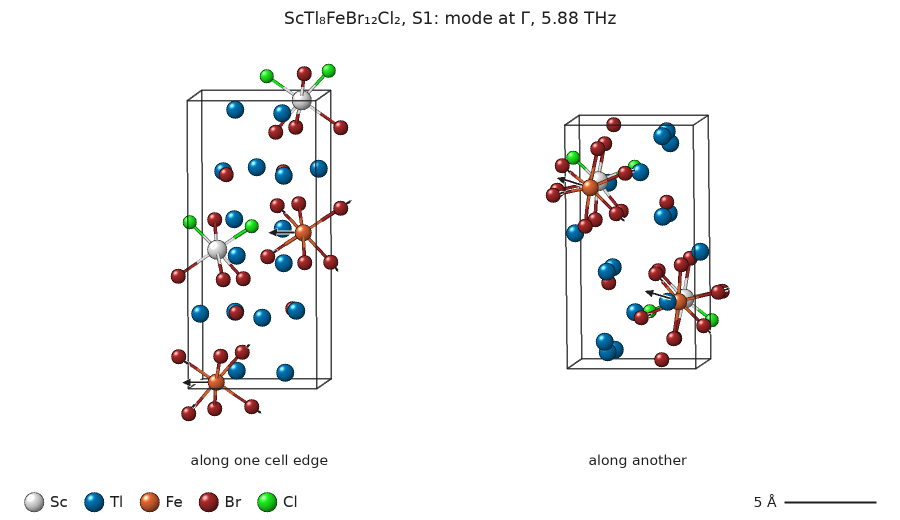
The mode at Γ in which Fe carries most of the motion, in S1: 5.88 THz (196 cm⁻¹). By kinetic energy it is 75% Fe and 24% Br. The arrows give the atoms' displacements, much enlarged and seen along two edges of the cell. Those under 15% of the largest are left out.

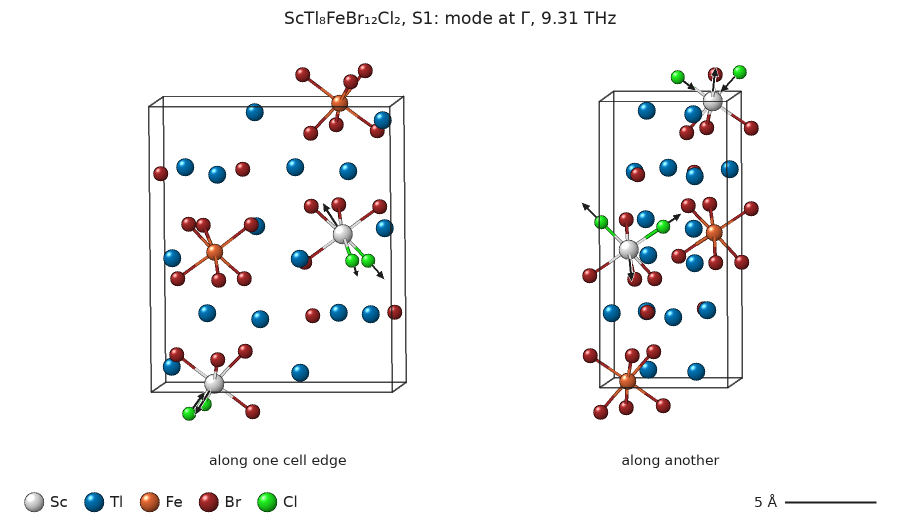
The highest mode at Γ, in S1: 9.31 THz (311 cm⁻¹). By kinetic energy it is 50% Sc and 47% Cl. The arrows give the atoms' displacements, much enlarged and seen along two edges of the cell. Those under 15% of the largest are left out.

## S4, at +0.4 meV/atom

Harmonic phonons, in a supercell of 48 atoms: the mean frequency is 2.61 THz and the highest 9.65 THz.
This small supercell only interpolates most wave vectors, so imaginary modes in it are weak evidence of instability. They came out at q = (0.5, 0.5, 0), 0.46i THz (its cell is too large to follow).
The zero-point energy is 16.2 meV/atom. The vibrational free energy is -86.7 meV/atom at 300 K and -518.1 at 900 K, with entropies of 6.42 and 9.69 k per atom.

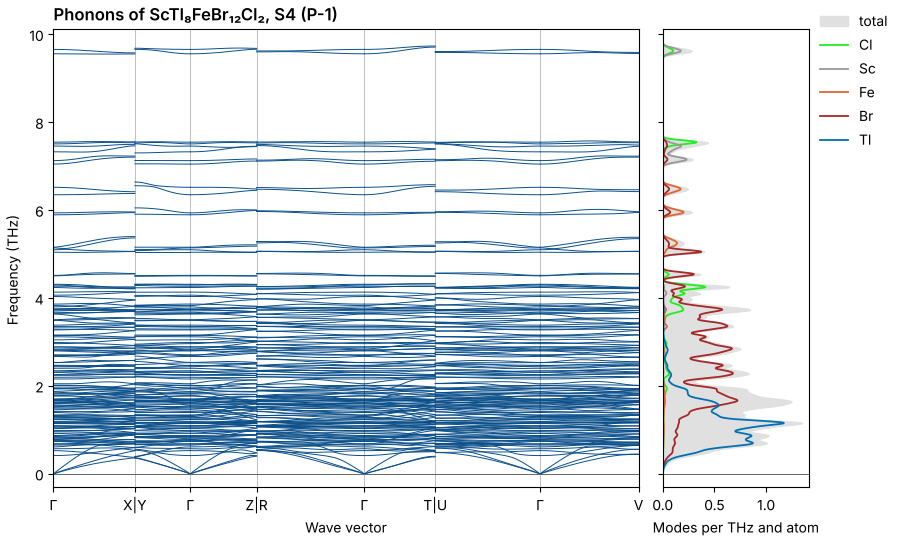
The phonon dispersion of S4, at +0.4 meV/atom, and its density of states by element, from finite displacements in a supercell of 384 atoms in the learned potential, with no splitting of longitudinal and transverse optical modes at Γ. No branch is imaginary. The search's smaller supercell had given 0.46i THz at q = (0.5, 0.5, 0), which this one doesn't bear out. The top tenth of the frequency range, which ends near 9.7 THz, is 63% Sc and 36% Cl by kinetic energy, and the lowest 15% of the modes are 83% Tl and 15% Br.
